# Thermal conductivity of the lattice: Tb2H5Cl, polymorph S1

The DFT runs are in VASP (r²SCAN+rVV10).

The nominal charges in Tb2H5Cl are Tb +3, H -1 and Cl -1.

The phonons here are calculated in the learned interatomic potential that was used for the structure search.

Phonons carry heat in two ways. Each mode travels as a particle until it is scattered, which gives κ = Σ c·v·v·τ/V from its heat capacity c, group velocity v and lifetime τ. Where branches lie closer together than their widths, heat also passes between them like a wave. That second part, the coherence, comes from the terms of the Green–Kubo formula that join two different branches at one wave vector, each weighted by a Lorentzian of their difference in frequency with the sum of their widths. It is negligible in simple crystals, but its share grows with temperature, and it can dominate in large or soft cells. Both need the modes' widths, and so the cubic part of the energy.

## Polymorph S1

The structure (48 atoms in the primitive cell) is at rest in the potential, and its harmonic constants come from a supercell of 3408 atoms.

### How anharmonic it is

Six supercells were drawn at each temperature from the harmonic phonons' own distribution of displacements, with zero-point motion and without modes under 0.3 THz. The measure is the rms of the force that the harmonic constants miss, over the rms of the whole force. The test's supercell is smaller than the phonons', and has harmonic constants of its own. Perturbation theory is taken here to be rough where that passes 0.4.

| T (K) | All atoms | H | Cl | Tb |
| --- | --- | --- | --- | --- |
| 100 | 0.329 | 0.275 | 0.186 | 0.433 |
| 300 | 0.321 | 0.288 | 0.247 | 0.373 |
| 600 | 0.385 | 0.365 | 0.331 | 0.415 |

### Third-order force constants

Each atom of the primitive cell was moved by ±0.03 Å along each axis, together with each atom within 4.78 Å of it, in a supercell of 192 atoms. That took 79,272 supercells. From the force F on a third atom, Φ = −[F(+,+) − F(+,−) − F(−,+) + F(−,−)]/(4h²), where h is the step. The constants were kept for the 52,788 ordered sets of three atoms, the first in the primitive cell, that all lie within that range of one another. They should not depend on the order of the three, and averaging over the orders changed them by 1.27%. They should also sum to zero over any one atom, since moving the whole crystal costs nothing. The cut-off breaks that rule slightly, and restoring it changed them by 1.54%.

### Widths

A mode decays into two others, or merges with one, at a rate given by the golden rule, and its width is that rate over 2π. The sum runs over a mesh of 108 wave vectors, of which 38 are distinct, with tetrahedra for the conservation of energy. Natural isotopes add a width that doesn't depend on temperature. Widths here are full widths in THz, and a lifetime is τ = 1/(2π × width). These are the optical modes at Γ. The rule fails for a mode that is wider than its frequency, and overstates the isotopes' width in a flat branch. No separate long-range electric term is added to the phonons, so the splitting of longitudinal from transverse optical modes is missing at Γ and rough near it.

| Mode | THz | Width at 100 K | 300 K | 600 K | From isotopes | Lifetime at 300 K (ps) |
| --- | --- | --- | --- | --- | --- | --- |
| 4 | 0.96 | 0.0012 | 0.0043 | 0.0096 | 0.0000 | 36.8 |
| 5 | 0.96 | 0.0013 | 0.0047 | 0.0104 | 0.0000 | 33.7 |
| 6 | 1.56 | 0.1913 | 1.1801 | overdamped | 0.0000 | 0.135 |
| 7 | 1.61 | 0.0016 | 0.0077 | 0.0186 | 0.0000 | 20.8 |
| 8 | 1.61 | 0.0018 | 0.0080 | 0.0188 | 0.0000 | 19.9 |
| 9 | 1.99 | 0.0019 | 0.0071 | 0.0153 | 0.0000 | 22.3 |
| 10 | 2.16 | 0.0019 | 0.0087 | 0.0219 | 0.0000 | 18.2 |
| 11 | 2.16 | 0.0017 | 0.0082 | 0.0207 | 0.0000 | 19.4 |
| 12 | 3.03 | 0.0021 | 0.0107 | 0.0308 | 0.0001 | 14.8 |
| 13 | 3.04 | 0.0020 | 0.0098 | 0.0274 | 0.0001 | 16.0 |
| 14 | 3.08 | 0.0019 | 0.0102 | 0.0306 | 0.0001 | 15.5 |
| 15 | 3.08 | 0.0019 | 0.0096 | 0.0271 | 0.0001 | 16.4 |
| 16 | 3.24 | 0.0531 | 0.1570 | 0.3228 | 0.0001 | 1.01 |
| 17 | 3.45 | 0.0016 | 0.0108 | 0.0367 | 0.0000 | 14.7 |
| 18 | 3.45 | 0.0015 | 0.0116 | 0.0418 | 0.0000 | 13.7 |
| 19 | 3.47 | 0.0013 | 0.0081 | 0.0296 | 0.0000 | 19.8 |
| 20 | 3.47 | 0.0013 | 0.0082 | 0.0293 | 0.0000 | 19.5 |
| 21 | 3.82 | 0.0035 | 0.0528 | 0.1906 | 0.0000 | 3.01 |
| 22 | 3.86 | 0.0042 | 0.0370 | 0.1123 | 0.0000 | 4.29 |
| 23 | 4.07 | 0.0124 | 0.0735 | 0.2036 | 0.0000 | 2.16 |
| 24 | 4.20 | 0.0058 | 0.0422 | 0.1271 | 0.0002 | 3.76 |
| 25 | 4.24 | 0.0048 | 0.0304 | 0.0909 | 0.0002 | 5.20 |
| 26 | 4.31 | 0.0030 | 0.0290 | 0.1508 | 0.0000 | 5.48 |
| 27 | 4.49 | 0.0035 | 0.0182 | 0.0515 | 0.0000 | 8.74 |
| 28 | 4.50 | 0.0032 | 0.0170 | 0.0489 | 0.0000 | 9.34 |
| 29 | 4.55 | 0.0036 | 0.0168 | 0.0468 | 0.0001 | 9.42 |
| 30 | 4.56 | 0.0040 | 0.0191 | 0.0535 | 0.0001 | 8.31 |
| 31 | 4.68 | 0.0071 | 0.0272 | 0.0689 | 0.0001 | 5.83 |
| 32 | 4.68 | 0.0077 | 0.0289 | 0.0731 | 0.0001 | 5.49 |
| 33 | 4.70 | 0.0055 | 0.0226 | 0.0597 | 0.0001 | 7.00 |
| 34 | 4.70 | 0.0067 | 0.0266 | 0.0697 | 0.0001 | 5.96 |
| 35 | 4.73 | 0.0031 | 0.0176 | 0.0521 | 0.0008 | 8.69 |
| 36 | 4.74 | 0.0047 | 0.0206 | 0.0536 | 0.0006 | 7.50 |
| 37 | 4.91 | 0.0059 | 0.0229 | 0.0479 | 0.0118 | 4.58 |
| 38 | 4.91 | 0.0051 | 0.0200 | 0.0420 | 0.0112 | 5.10 |
| 39 | 5.02 | 0.0047 | 0.0182 | 0.0381 | 0.0224 | 3.93 |
| 40 | 5.02 | 0.0045 | 0.0173 | 0.0363 | 0.0203 | 4.23 |
| 41 | 5.13 | 0.0103 | 0.0395 | 0.0865 | 0.0150 | 2.92 |
| 42 | 5.15 | 0.0100 | 0.0376 | 0.0794 | 0.0256 | 2.52 |
| 43 | 5.16 | 0.0097 | 0.0390 | 0.0862 | 0.0095 | 3.29 |
| 44 | 5.18 | 0.0097 | 0.0367 | 0.0780 | 0.0102 | 3.39 |
| 45 | 5.83 | 0.0044 | 0.0137 | 0.0287 | 0.0369 | 3.14 |
| 46 | 5.84 | 0.0045 | 0.0141 | 0.0292 | 0.0410 | 2.89 |
| 47 | 5.94 | 0.0059 | 0.0179 | 0.0366 | 0.0010 | 8.40 |
| 48 | 5.94 | 0.0059 | 0.0179 | 0.0370 | 0.0000 | 8.87 |
| 49 | 7.00 | 0.0900 | 0.3341 | 0.7588 | 0.0836 | 0.381 |
| 50 | 7.01 | 0.0203 | 0.0543 | 0.1112 | 0.1440 | 0.803 |
| 51 | 7.03 | 0.0212 | 0.0565 | 0.1142 | 0.0532 | 1.45 |
| 52 | 7.03 | 0.0213 | 0.0573 | 0.1169 | 0.0551 | 1.42 |
| 53 | 7.12 | 0.2875 | 1.2380 | 2.8969 | 0.0098 | 0.128 |
| 54 | 7.71 | 0.0232 | 0.0612 | 0.1260 | 0.0083 | 2.29 |
| 55 | 8.37 | 0.0494 | 0.1228 | 0.2442 | 0.0024 | 1.27 |
| 56 | 10.24 | 0.0959 | 0.7058 | 1.9083 | 0.0002 | 0.225 |
| 57 | 10.26 | 0.2084 | 1.0867 | 2.8053 | 0.0002 | 0.146 |
| 58 | 10.87 | 0.1376 | 0.6726 | 1.6994 | 0.0008 | 0.236 |
| 59 | 15.58 | 0.2378 | 0.6829 | 1.4397 | 0.0020 | 0.232 |
| 60 | 15.65 | 0.2236 | 0.8858 | 1.9808 | 0.0002 | 0.180 |
| 61 | 16.70 | 0.1477 | 0.4724 | 1.0351 | 0.0000 | 0.337 |
| 62 | 16.89 | 0.0602 | 0.2150 | 0.4945 | 0.0026 | 0.731 |
| 63 | 17.26 | 0.0772 | 0.2755 | 0.6466 | 0.0021 | 0.573 |
| 64 | 18.04 | 0.1521 | 0.4063 | 0.8911 | 0.0026 | 0.389 |
| 65 | 19.71 | 0.4484 | 2.0453 | 4.5218 | 0.0061 | 0.0776 |
| 66 | 19.72 | 0.3683 | 1.5958 | 3.5383 | 0.0089 | 0.0992 |
| 67 | 20.46 | 0.3142 | 1.0063 | 2.1553 | 0.0111 | 0.156 |
| 68 | 21.10 | 0.2737 | 0.5002 | 0.9287 | 0.0013 | 0.317 |
| 69 | 21.32 | 0.3038 | 1.0769 | 2.3522 | 0.0008 | 0.148 |
| 70 | 21.32 | 0.3598 | 1.2284 | 2.6661 | 0.0000 | 0.130 |
| 71 | 21.51 | 0.8771 | 1.7266 | 3.4043 | 0.0091 | 0.0917 |
| 72 | 21.60 | 0.2284 | 0.8739 | 1.9405 | 0.0090 | 0.180 |
| 73 | 21.61 | 0.2505 | 0.9491 | 2.0990 | 0.0103 | 0.166 |
| 74 | 21.77 | 0.4576 | 0.8907 | 1.7090 | 0.0040 | 0.178 |
| 75 | 22.84 | 0.7497 | 2.0262 | 4.0882 | 0.0178 | 0.0779 |
| 76 | 22.85 | 0.6666 | 1.7810 | 3.5967 | 0.0150 | 0.0886 |
| 77 | 23.01 | 0.6846 | 1.5421 | 3.0502 | 0.0089 | 0.103 |
| 78 | 23.09 | 0.5553 | 1.3303 | 2.6668 | 0.0270 | 0.117 |
| 79 | 24.51 | 0.6516 | 2.0644 | 4.3828 | 0.0328 | 0.0759 |
| 80 | 24.52 | 0.6010 | 1.9158 | 4.0443 | 0.0302 | 0.0818 |
| 81 | 24.62 | 0.7473 | 2.2117 | 4.5813 | 0.0006 | 0.0719 |
| 82 | 24.64 | 0.7469 | 2.1644 | 4.4821 | 0.0012 | 0.0735 |
| 83 | 25.89 | 0.6291 | 1.4005 | 2.7132 | 0.0049 | 0.113 |
| 84 | 26.28 | 0.5665 | 1.7073 | 3.5428 | 0.0276 | 0.0917 |
| 85 | 26.36 | 1.7369 | 3.6515 | 6.8770 | 0.0008 | 0.0436 |
| 86 | 26.37 | 2.0177 | 4.2135 | 7.9063 | 0.0011 | 0.0378 |
| 87 | 26.70 | 0.8330 | 1.8896 | 3.6501 | 0.0065 | 0.0839 |
| 88 | 26.71 | 0.8188 | 1.8837 | 3.6553 | 0.0064 | 0.0842 |
| 89 | 26.98 | 1.0960 | 2.2960 | 4.3384 | 0.0163 | 0.0688 |
| 90 | 26.99 | 1.2425 | 2.5555 | 4.7969 | 0.0166 | 0.0619 |
| 91 | 27.76 | 0.5760 | 1.2464 | 2.3948 | 0.0075 | 0.127 |
| 92 | 27.77 | 0.6266 | 1.3368 | 2.5577 | 0.0081 | 0.118 |
| 93 | 27.96 | 0.4252 | 0.9668 | 1.9405 | 0.0195 | 0.161 |
| 94 | 27.98 | 0.4100 | 0.9330 | 1.8902 | 0.0168 | 0.168 |
| 95 | 28.97 | 0.8880 | 1.6127 | 2.9151 | 0.0318 | 0.0968 |
| 96 | 29.15 | 0.3861 | 1.0653 | 2.2854 | 0.0166 | 0.147 |
| 97 | 29.16 | 0.4196 | 1.1944 | 2.5805 | 0.0184 | 0.131 |
| 98 | 30.12 | 0.4685 | 0.9266 | 1.7209 | 0.0048 | 0.171 |
| 99 | 30.23 | 0.3454 | 0.7421 | 1.4074 | 0.0122 | 0.211 |
| 100 | 30.65 | 0.7497 | 1.3214 | 2.3626 | 0.0002 | 0.120 |
| 101 | 30.73 | 1.0300 | 1.9177 | 3.4997 | 0.0049 | 0.0828 |
| 102 | 31.21 | 0.8403 | 1.6906 | 3.1734 | 0.0004 | 0.0941 |
| 103 | 32.71 | 0.6016 | 1.5420 | 3.0872 | 0.0563 | 0.0996 |
| 104 | 32.97 | 1.2441 | 2.4417 | 4.5171 | 0.0093 | 0.0649 |
| 105 | 32.99 | 1.0873 | 2.0233 | 3.6864 | 0.0073 | 0.0784 |
| 106 | 33.35 | 0.7349 | 1.6095 | 3.1203 | 0.0000 | 0.0989 |
| 107 | 33.36 | 0.6796 | 1.5489 | 3.0238 | 0.0006 | 0.103 |
| 108 | 34.64 | 1.0579 | 2.6874 | 5.4324 | 0.0000 | 0.0592 |
| 109 | 35.09 | 0.4932 | 1.2096 | 2.4167 | 0.0284 | 0.129 |
| 110 | 35.11 | 0.5058 | 1.2776 | 2.5699 | 0.0269 | 0.122 |
| 111 | 35.14 | 0.5164 | 1.4153 | 2.9005 | 0.0219 | 0.111 |
| 112 | 35.15 | 0.5525 | 1.4012 | 2.8208 | 0.0221 | 0.112 |
| 113 | 36.31 | 0.8395 | 1.4458 | 2.5184 | 0.0119 | 0.109 |
| 114 | 36.59 | 0.7632 | 1.4735 | 2.6578 | 0.0000 | 0.108 |
| 115 | 37.76 | 0.9755 | 1.8911 | 3.4305 | 0.0612 | 0.0815 |
| 116 | 37.77 | 1.2413 | 2.3346 | 4.1914 | 0.0569 | 0.0665 |
| 117 | 37.86 | 1.4200 | 2.6569 | 4.7501 | 0.0487 | 0.0588 |
| 118 | 37.87 | 1.3750 | 2.5819 | 4.6206 | 0.0430 | 0.0606 |
| 119 | 38.85 | 0.7005 | 1.0807 | 1.8133 | 0.0218 | 0.144 |
| 120 | 39.03 | 1.1281 | 1.7375 | 2.8932 | 0.0000 | 0.0916 |
| 121 | 39.75 | 0.2841 | 0.4099 | 0.6698 | 0.0740 | 0.329 |
| 122 | 39.76 | 0.2889 | 0.4359 | 0.7277 | 0.0632 | 0.319 |
| 123 | 39.87 | 0.3483 | 0.5671 | 0.9725 | 0.8255 | 0.114 |
| 124 | 39.88 | 0.3066 | 0.5376 | 0.9474 | 0.3990 | 0.170 |
| 125 | 40.05 | 0.5257 | 0.7056 | 1.1076 | 0.1848 | 0.179 |
| 126 | 40.05 | 0.5305 | 0.7126 | 1.1185 | 0.1919 | 0.176 |
| 127 | 40.20 | 0.4439 | 0.6212 | 0.9975 | 0.0945 | 0.222 |
| 128 | 40.22 | 0.4947 | 0.6675 | 1.0531 | 0.0827 | 0.212 |
| 129 | 40.33 | 0.4511 | 0.6433 | 1.0394 | 0.2133 | 0.186 |
| 130 | 40.34 | 0.4564 | 0.6307 | 1.0049 | 0.1440 | 0.205 |
| 131 | 40.42 | 0.3287 | 0.4932 | 0.8182 | 0.0127 | 0.315 |
| 132 | 40.43 | 0.3221 | 0.4778 | 0.7882 | 0.0168 | 0.322 |
| 133 | 40.67 | 0.2430 | 0.3413 | 0.5486 | 0.1929 | 0.298 |
| 134 | 40.68 | 0.4414 | 0.5594 | 0.8530 | 0.1288 | 0.231 |
| 135 | 40.81 | 0.5147 | 0.7049 | 1.1165 | 0.0152 | 0.221 |
| 136 | 40.82 | 0.4842 | 0.6676 | 1.0603 | 0.0172 | 0.232 |
| 137 | 41.52 | 0.8323 | 1.1166 | 1.7415 | 0.1969 | 0.121 |
| 138 | 41.52 | 0.8290 | 1.1351 | 1.7881 | 0.2241 | 0.117 |
| 139 | 41.78 | 0.4026 | 0.5860 | 0.9468 | 0.0625 | 0.245 |
| 140 | 41.79 | 0.4996 | 0.7046 | 1.1224 | 0.1853 | 0.179 |
| 141 | 41.96 | 0.4472 | 0.6183 | 0.9754 | 0.0137 | 0.252 |
| 142 | 41.98 | 0.3953 | 0.5715 | 0.9200 | 0.0262 | 0.266 |
| 143 | 42.03 | 0.5267 | 0.7206 | 1.1329 | 0.1318 | 0.187 |
| 144 | 42.04 | 0.4951 | 0.6904 | 1.0944 | 0.1490 | 0.190 |

Over the whole mesh at 300 K, with the branches numbered by frequency and the means weighted by heat capacity:

| Branch | Mean THz | Heat capacity (kJ/(m³ K)) | Mean speed (km/s) | Mean width (THz) | Particle conductivity (mW/(m K)) |
| --- | --- | --- | --- | --- | --- |
| 1 | 1.42 | 23.8 | 1.854 | 0.0078 | 916.2 |
| 2 | 1.78 | 23.8 | 2.076 | 0.0137 | 761.3 |
| 3 | 1.94 | 23.7 | 1.477 | 0.0121 | 374.2 |
| 4 | 2.06 | 23.9 | 1.638 | 0.0123 | 753.6 |
| 5 | 2.21 | 23.9 | 1.501 | 0.0133 | 403.5 |
| 6 | 2.36 | 23.9 | 1.291 | 0.0456 | 338.4 |
| 7 | 2.45 | 23.8 | 1.223 | 0.0129 | 359.5 |
| 8 | 2.58 | 23.8 | 0.972 | 0.0134 | 184.9 |
| 9 | 2.67 | 23.8 | 0.970 | 0.0128 | 225.1 |
| 10 | 2.77 | 23.8 | 1.146 | 0.0110 | 233.7 |
| 11 | 2.87 | 23.7 | 0.993 | 0.0352 | 61.6 |
| 12 | 2.95 | 23.7 | 1.034 | 0.0120 | 287.7 |
| 13 | 3.02 | 23.7 | 0.774 | 0.0155 | 68.9 |
| 14 | 3.05 | 23.7 | 0.747 | 0.0155 | 112.5 |
| 15 | 3.12 | 23.7 | 0.532 | 0.0436 | 23.7 |
| 16 | 3.19 | 23.6 | 0.526 | 0.0185 | 32.9 |
| 17 | 3.24 | 23.6 | 0.587 | 0.0184 | 43.1 |
| 18 | 3.28 | 23.6 | 0.636 | 0.0150 | 54.7 |
| 19 | 3.37 | 23.6 | 0.612 | 0.0143 | 42.0 |
| 20 | 3.42 | 23.6 | 0.546 | 0.0139 | 35.8 |
| 21 | 3.49 | 23.5 | 0.551 | 0.0170 | 29.2 |
| 22 | 3.68 | 23.5 | 1.179 | 0.0151 | 286.8 |
| 23 | 3.73 | 23.4 | 1.287 | 0.0235 | 207.9 |
| 24 | 3.80 | 23.4 | 0.926 | 0.0162 | 109.6 |
| 25 | 3.91 | 23.4 | 0.877 | 0.0164 | 96.0 |
| 26 | 4.01 | 23.3 | 0.741 | 0.0168 | 82.4 |
| 27 | 4.09 | 23.3 | 1.099 | 0.0156 | 149.5 |
| 28 | 4.22 | 23.2 | 0.657 | 0.0186 | 46.2 |
| 29 | 4.52 | 23.1 | 0.882 | 0.0379 | 46.4 |
| 30 | 4.62 | 23.1 | 1.010 | 0.0414 | 93.6 |
| 31 | 4.69 | 23.0 | 1.041 | 0.0499 | 59.9 |
| 32 | 4.73 | 23.0 | 1.015 | 0.0361 | 47.6 |
| 33 | 4.89 | 23.0 | 0.589 | 0.0492 | 17.2 |
| 34 | 4.93 | 22.9 | 0.276 | 0.0551 | 3.8 |
| 35 | 4.96 | 22.9 | 0.221 | 0.0506 | 3.1 |
| 36 | 5.00 | 22.9 | 0.306 | 0.0522 | 5.2 |
| 37 | 5.04 | 22.9 | 0.336 | 0.0510 | 5.2 |
| 38 | 5.08 | 22.9 | 0.197 | 0.0543 | 1.7 |
| 39 | 5.11 | 22.8 | 0.214 | 0.0565 | 1.8 |
| 40 | 5.15 | 22.8 | 0.343 | 0.0510 | 5.4 |
| 41 | 5.20 | 22.8 | 0.412 | 0.0469 | 9.1 |
| 42 | 5.23 | 22.8 | 0.478 | 0.0444 | 13.0 |
| 43 | 5.58 | 22.6 | 0.700 | 0.0348 | 30.1 |
| 44 | 5.62 | 22.6 | 0.678 | 0.0383 | 27.9 |
| 45 | 5.78 | 22.5 | 0.230 | 0.0620 | 1.6 |
| 46 | 5.83 | 22.5 | 0.158 | 0.0667 | 0.7 |
| 47 | 5.89 | 22.4 | 0.106 | 0.0656 | 0.3 |
| 48 | 5.92 | 22.4 | 0.080 | 0.0849 | 0.2 |
| 49 | 7.07 | 21.7 | 0.157 | 0.1657 | 0.3 |
| 50 | 7.09 | 21.7 | 0.286 | 0.1272 | 1.0 |
| 51 | 7.24 | 21.6 | 0.493 | 0.1352 | 2.4 |
| 52 | 7.32 | 21.6 | 0.536 | 0.1395 | 2.7 |
| 53 | 7.51 | 21.4 | 0.655 | 0.1358 | 5.3 |
| 54 | 7.88 | 21.2 | 1.409 | 0.3776 | 8.6 |
| 55 | 10.43 | 19.1 | 4.919 | 1.6042 | 19.6 |
| 56 | 11.96 | 17.9 | 2.548 | 1.5482 | 5.6 |
| 57 | 12.15 | 17.8 | 3.225 | 0.8271 | 15.9 |
| 58 | 12.72 | 17.2 | 3.642 | 0.6106 | 23.0 |
| 59 | 15.44 | 14.9 | 1.691 | 0.8266 | 5.5 |
| 60 | 15.98 | 14.4 | 2.366 | 0.6568 | 8.2 |
| 61 | 17.46 | 13.1 | 2.446 | 0.5270 | 10.4 |
| 62 | 17.68 | 12.9 | 2.362 | 0.4666 | 9.0 |
| 63 | 17.98 | 12.6 | 2.021 | 0.3624 | 9.7 |
| 64 | 18.27 | 12.4 | 1.960 | 0.3804 | 7.9 |
| 65 | 19.53 | 11.3 | 1.375 | 0.9473 | 3.1 |
| 66 | 19.76 | 11.1 | 1.566 | 0.7018 | 3.5 |
| 67 | 20.15 | 10.8 | 0.767 | 1.1817 | 0.7 |
| 68 | 20.50 | 10.6 | 0.896 | 1.2406 | 0.5 |
| 69 | 20.83 | 10.3 | 1.129 | 1.3390 | 0.6 |
| 70 | 21.43 | 9.8 | 0.376 | 1.1403 | 0.1 |
| 71 | 21.67 | 9.7 | 0.698 | 1.0912 | 0.5 |
| 72 | 21.89 | 9.5 | 1.356 | 1.0609 | 1.4 |
| 73 | 22.36 | 9.1 | 0.792 | 1.3078 | 0.6 |
| 74 | 22.66 | 8.9 | 1.231 | 1.6839 | 0.7 |
| 75 | 23.08 | 8.6 | 1.120 | 1.6576 | 0.5 |
| 76 | 23.26 | 8.5 | 0.816 | 1.9712 | 0.3 |
| 77 | 23.54 | 8.3 | 1.089 | 2.4813 | 0.3 |
| 78 | 23.67 | 8.2 | 1.023 | 2.9437 | 0.3 |
| 79 | 24.16 | 7.9 | 0.647 | 3.1921 | 0.1 |
| 80 | 24.48 | 7.7 | 1.229 | 2.3755 | 0.3 |
| 81 | 24.99 | 7.3 | 0.956 | 2.4005 | 0.2 |
| 82 | 25.77 | 6.9 | 1.313 | 1.7591 | 0.5 |
| 83 | 26.00 | 6.7 | 1.264 | 1.7688 | 0.4 |
| 84 | 26.26 | 6.6 | 1.526 | 1.7946 | 0.6 |
| 85 | 26.97 | 6.2 | 0.888 | 3.5741 | 0.1 |
| 86 | 27.11 | 6.1 | 1.099 | 2.8813 | 0.2 |
| 87 | 27.35 | 6.0 | 0.767 | 1.6529 | 0.1 |
| 88 | 27.52 | 5.9 | 1.168 | 1.7504 | 0.3 |
| 89 | 27.69 | 5.8 | 1.121 | 1.4905 | 0.3 |
| 90 | 28.00 | 5.6 | 1.135 | 1.7727 | 0.6 |
| 91 | 28.25 | 5.5 | 0.945 | 1.4694 | 0.2 |
| 92 | 28.39 | 5.4 | 1.198 | 1.3491 | 0.6 |
| 93 | 28.55 | 5.3 | 0.818 | 1.1335 | 0.2 |
| 94 | 28.72 | 5.3 | 1.491 | 1.1540 | 0.7 |
| 95 | 29.09 | 5.1 | 0.573 | 1.4992 | 0.1 |
| 96 | 29.36 | 4.9 | 0.505 | 1.2365 | 0.1 |
| 97 | 29.51 | 4.9 | 0.391 | 1.3329 | 0.0 |
| 98 | 29.80 | 4.7 | 0.573 | 1.3014 | 0.1 |
| 99 | 29.94 | 4.7 | 0.772 | 1.1440 | 0.2 |
| 100 | 30.06 | 4.6 | 0.920 | 1.3667 | 0.2 |
| 101 | 30.29 | 4.5 | 0.969 | 1.4505 | 0.2 |
| 102 | 30.62 | 4.4 | 0.934 | 1.6495 | 0.2 |
| 103 | 32.54 | 3.6 | 0.500 | 2.0563 | 0.0 |
| 104 | 32.72 | 3.6 | 0.368 | 1.9653 | 0.0 |
| 105 | 32.85 | 3.5 | 0.536 | 1.8115 | 0.1 |
| 106 | 33.78 | 3.2 | 0.587 | 1.9465 | 0.0 |
| 107 | 33.89 | 3.2 | 0.701 | 1.8754 | 0.1 |
| 108 | 34.39 | 3.0 | 0.422 | 2.5517 | 0.0 |
| 109 | 34.83 | 2.9 | 0.312 | 1.3023 | 0.0 |
| 110 | 34.91 | 2.9 | 0.269 | 1.3267 | 0.0 |
| 111 | 35.16 | 2.8 | 0.828 | 1.2682 | 0.1 |
| 112 | 35.55 | 2.7 | 0.508 | 1.3183 | 0.0 |
| 113 | 35.81 | 2.6 | 0.781 | 1.9610 | 0.1 |
| 114 | 36.06 | 2.5 | 0.555 | 1.4045 | 0.0 |
| 115 | 37.55 | 2.2 | 0.305 | 1.8063 | 0.0 |
| 116 | 37.67 | 2.1 | 0.369 | 2.1470 | 0.0 |
| 117 | 37.87 | 2.1 | 0.771 | 2.2893 | 0.0 |
| 118 | 38.25 | 2.0 | 0.527 | 2.6794 | 0.0 |
| 119 | 38.42 | 2.0 | 0.780 | 2.3541 | 0.0 |
| 120 | 38.68 | 1.9 | 0.406 | 2.5844 | 0.0 |
| 121 | 39.62 | 1.7 | 0.242 | 0.6672 | 0.0 |
| 122 | 39.76 | 1.7 | 0.343 | 0.9680 | 0.0 |
| 123 | 39.81 | 1.7 | 0.177 | 1.2731 | 0.0 |
| 124 | 39.86 | 1.7 | 0.204 | 1.2744 | 0.0 |
| 125 | 39.89 | 1.7 | 0.279 | 0.9986 | 0.0 |
| 126 | 39.94 | 1.7 | 0.428 | 0.9676 | 0.0 |
| 127 | 40.01 | 1.6 | 0.334 | 0.8708 | 0.0 |
| 128 | 40.15 | 1.6 | 0.395 | 0.8631 | 0.0 |
| 129 | 40.22 | 1.6 | 0.385 | 0.6244 | 0.0 |
| 130 | 40.26 | 1.6 | 0.536 | 0.9264 | 0.0 |
| 131 | 40.46 | 1.6 | 0.517 | 0.7594 | 0.0 |
| 132 | 40.63 | 1.5 | 0.335 | 0.7665 | 0.0 |
| 133 | 40.98 | 1.5 | 0.678 | 0.5765 | 0.1 |
| 134 | 41.24 | 1.4 | 1.139 | 0.6418 | 0.2 |
| 135 | 41.39 | 1.4 | 0.936 | 0.5732 | 0.2 |
| 136 | 41.51 | 1.4 | 0.752 | 0.8659 | 0.2 |
| 137 | 41.68 | 1.4 | 0.280 | 1.2617 | 0.0 |
| 138 | 41.74 | 1.4 | 0.440 | 0.9488 | 0.0 |
| 139 | 41.91 | 1.3 | 0.498 | 0.8050 | 0.0 |
| 140 | 42.00 | 1.3 | 0.437 | 0.7878 | 0.0 |
| 141 | 42.16 | 1.3 | 0.340 | 0.9986 | 0.0 |
| 142 | 42.26 | 1.3 | 0.411 | 0.8884 | 0.0 |
| 143 | 42.31 | 1.3 | 0.409 | 0.9605 | 0.0 |
| 144 | 42.41 | 1.3 | 0.568 | 0.8730 | 0.0 |

The heat capacity comes to 1.76 MJ/(m³ K), and the last column to 6.85 W/(m K). The mean mode moves at 0.97 km/s and has a width of 0.43 THz, against a mean spacing between branches of 42.63/144 = 0.30 THz. Weighted by the particle conductivity, the median speed is 2.27 km/s, the median lifetime 16 ps and the median mean free path 45 nm.

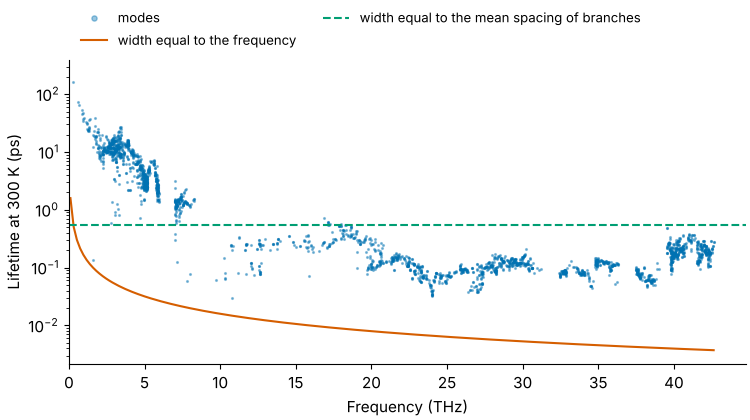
The lifetimes at 300 K of 2,500 modes of S1, picked at random from the mesh's distinct wave vectors. Modes below the dashed line overlap their neighbours, as do some above it where branches crowd. Below the solid line a mode would hardly oscillate, and none of those drawn lies there.

### The conductivity

Conductivities are in W/(m K). x, y and z are the Cartesian axes in which the conventional cell's unit vectors are a = (−1.000, 0.000, 0.000), b = (0.500, −0.866, 0.000), c = (0.065, 0.112, 0.992).

| T (K) | xx | yy | zz | yz | xz | xy | Mean as particles | Mean between branches | Mean in total | Width ÷ frequency, capped at 100%, mean by heat capacity |
| --- | --- | --- | --- | --- | --- | --- | --- | --- | --- | --- |
| 50 | 96.383 | 109.460 | 6.116 | −0.156 | −0.112 | 11.325 | 70.492 | 0.162 | 70.653 | 0.0% |
| 100 | 39.582 | 45.347 | 2.291 | −0.066 | −0.047 | 4.993 | 28.649 | 0.425 | 29.073 | 0.2% |
| 150 | 24.565 | 27.962 | 1.413 | −0.040 | −0.029 | 2.942 | 17.477 | 0.503 | 17.980 | 0.5% |
| 200 | 17.222 | 19.413 | 1.038 | −0.027 | −0.020 | 1.897 | 12.016 | 0.542 | 12.558 | 0.9% |
| 300 | 10.280 | 11.369 | 0.734 | −0.015 | −0.011 | 0.943 | 6.851 | 0.609 | 7.461 | 2.3% |
| 400 | 7.287 | 7.945 | 0.633 | −0.010 | −0.008 | 0.569 | 4.626 | 0.663 | 5.289 | 3.7% |
| 500 | 5.716 | 6.168 | 0.596 | −0.008 | −0.006 | 0.391 | 3.464 | 0.696 | 4.160 | 5.0% |
| 600 | 4.761 | 5.099 | 0.578 | −0.006 | −0.005 | 0.292 | 2.768 | 0.712 | 3.479 | 6.3% |
| 750 | 3.872 | 4.112 | 0.562 | −0.005 | −0.003 | 0.208 | 2.130 | 0.718 | 2.848 | 8.1% |
| 900 | 3.307 | 3.490 | 0.548 | −0.004 | −0.003 | 0.159 | 1.736 | 0.713 | 2.448 | 9.8% |

At 300 K the principal values are 0.734, 9.74 and 11.9, and the terms between branches give 8% of the mean. From 300 to 600 K the mean goes as T to the power −1.10, where particles with a classical heat capacity would give −1. The value at 50 K hangs on few modes, and is the least sure.

With the heat capacity C, the mean conductivity gives the diffusivity κ/C, which sets how fast a change of temperature spreads, and the effusivity √(κC), which sets how much heat a surface takes up.

| T (K) | κ (W/(m K)) | C (MJ/(m³ K)) | Diffusivity (mm²/s) | Effusivity (W √s/(m² K)) |
| --- | --- | --- | --- | --- |
| 100 | 29.1 | 0.932 | 31.2 | 5200 |
| 300 | 7.46 | 1.76 | 4.25 | 3620 |
| 600 | 3.48 | 2.64 | 1.32 | 3030 |

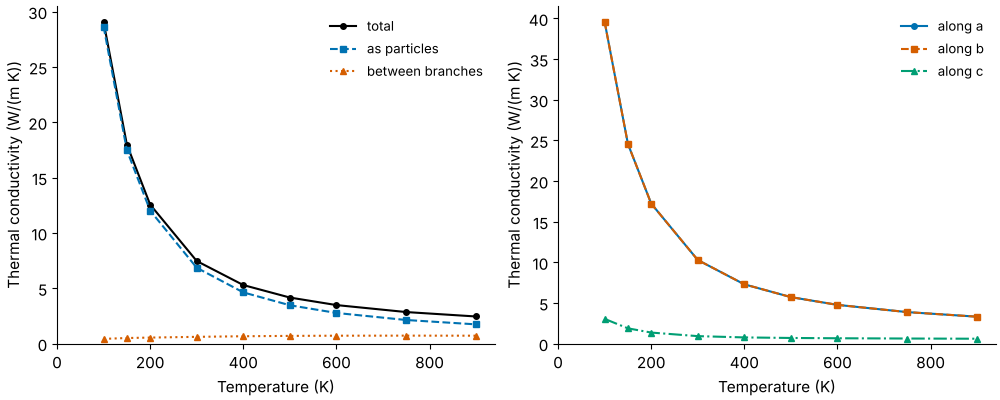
The lattice's thermal conductivity of S1, from the first run (on a mesh, with Lorentzian lines), as the mean over directions with its two parts (left), and in total along the conventional cell's axes (right).

### Which phonons carry it

| Frequency (THz) | Particle conductivity at 300 K (mW/(m K)) |
| --- | --- |
| 0.00 to 2.13 | 3272.1 |
| 2.13 to 4.26 | 3033.7 |
| 4.26 to 6.39 | 389.3 |
| 6.39 to 8.53 | 20.7 |
| 8.53 to 10.66 | 9.8 |
| 10.66 to 12.79 | 38.5 |
| 12.79 to 14.92 | 15.3 |
| 14.92 to 17.05 | 15.6 |
| 17.05 to 19.18 | 35.7 |
| 19.18 to 21.32 | 7.7 |
| 21.32 to 23.45 | 4.3 |
| 23.45 to 25.58 | 1.4 |
| 25.58 to 27.71 | 2.2 |
| 27.71 to 29.84 | 2.7 |
| 29.84 to 31.97 | 0.7 |
| 31.97 to 34.11 | 0.2 |
| 34.11 to 36.24 | 0.3 |
| 36.24 to 38.37 | 0.1 |
| 38.37 to 40.50 | 0.2 |
| 40.50 to 42.63 | 0.9 |

| Mean free path up to (nm) | Share of the particle conductivity |
| --- | --- |
| 0.48 | 0.4% |
| 0.96 | 1.4% |
| 1.9 | 2.7% |
| 3.9 | 3.6% |
| 7.7 | 8.0% |
| 15 | 20.2% |
| 31 | 37.9% |
| 62 | 71.4% |
| 124 | 88.0% |

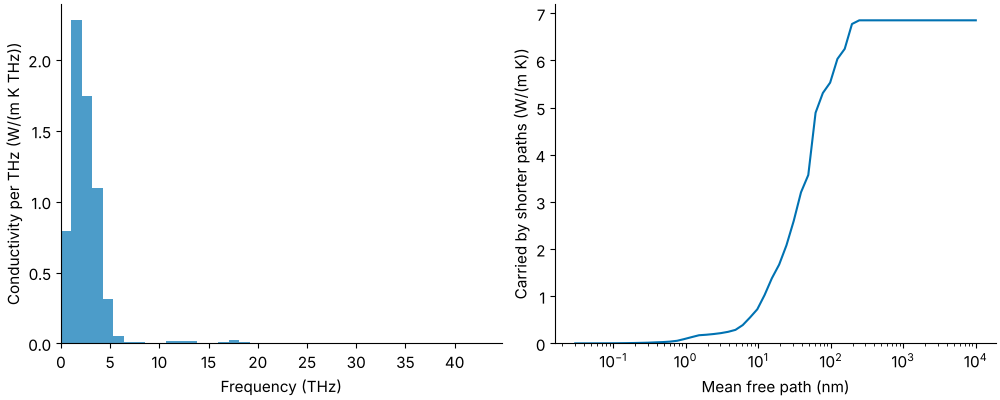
Which phonons of S1 carry the particle part of the conductivity at 300 K, by frequency (left) and accumulated over mean free path (right). Half of it comes from under 2.2 THz, and half from paths shorter than 45 nm.

Walls a distance L apart add a rate of about v/L to each mode. This is the mean conductivity with them, taking the terms between branches as unchanged, beside that of an isotopically pure crystal.

| T (K) | Large crystal | L = 10 nm | L = 30 nm | L = 100 nm | L = 1,000 nm | No isotopes |
| --- | --- | --- | --- | --- | --- | --- |
| 100 | 29.1 | 2.44 | 5.24 | 10.9 | 23.7 | 29.7 |
| 300 | 7.46 | 2.35 | 3.70 | 5.34 | 7.11 | 7.52 |
| 600 | 3.48 | 1.87 | 2.47 | 3.00 | 3.42 | 3.49 |

### Convergence

At 300 K, as means over directions in W/(m K):

| Run | Wave vectors | Range of the constants (Å) | As particles | Between branches | Total |
| --- | --- | --- | --- | --- | --- |
| Main | 108 | 4.78 | 6.851 | 0.609 | 7.461 |
| Coarser mesh | 32 | 4.78 | 4.729 | 0.860 | 5.589 |
| Coarser mesh and shorter range | 32 | 3.94 | 5.463 | 0.881 | 6.344 |

The bar below also uses the test against r²SCAN+rVV10 that was made for the thermal expansion, in which the potential's harmonic forces were 1.02 times DFT's, and its anharmonic ones 1.00 times.

The runs' differences give an error bar on the mean at 300 K. Where the finer mesh gives more, what a mesh misses is taken to go as its spacing. The particle part goes as the harmonic constants to the power 3.5, over the square of the cubic ones, and the coherence roughly as the root of the harmonic ones. Scaling each set to match DFT's forces gives the last two rows.

| Source | Arithmetic | Change (W/(m K)) |
| --- | --- | --- |
| Mesh, carried on to an endless one | (7.461 − 5.589)/(∛(108/32) − 1) | 3.744 |
| Range of the constants | 6.344 − 5.589 | 0.755 |
| The potential against DFT, in the particle part | 6.851 × (1.00²/1.02^3.5 − 1) | −0.459 |
| The potential against DFT, in the coherence | 0.609 × (1/√1.02 − 1) | −0.006 |

The root of the sum of their squares is 3.847 W/(m K).

A finite mesh misses the longest sound waves, and relaxation times treat collisions that keep the crystal momentum as if they resisted the flow. Both tend to make the value too low, and leaving out four-phonon scattering and defects makes it too high.

## The polymorph's values

At 300 K the mean is 7 ± 4 W/(m K). That bar is the mean's alone, and covers the mesh and the range of the third-order constants, and the potential's difference from DFT. It doesn't cover the harmonic supercell's size, four-phonon scattering, the shift of frequencies with temperature or defects, which may matter more.

At 300 K S1 conducts 10.3, 10.3 and 0.916 W/(m K) along its conventional axes a, b and c. Half of its particle part comes from mean free paths under 45 nm, and grains of 30 nm would bring the mean down to 3.70 W/(m K).

Along the cell's longest repeat S1 conducts 0.734 W/(m K) at 300 K on the main mesh, and 0.183 on the coarser one. The main mesh is fine along that line and coarse across it, which can overstate the sound waves that run that way. So that value and the anisotropy aren't converged. In S1 a coarser mesh changes the value at 300 K by −25%, so it isn't converged to better than that. For Tb in S1 43% of the rms force isn't harmonic at 100 K, so that element's motion is rough from there. No separate long-range electric term is added to the phonons, so the splitting of longitudinal from transverse optical modes is missing at Γ and rough near it. The values are for a perfect crystal, and assume that the phase survives at each temperature.

## Warnings and later runs

These are from the report's output for this calculation, and apply here too.

The mesh misses the longest sound waves, which its part of the bar doesn't cover.
